# Isotope shifts of the vibrations: LaYb2Ge3F19, polymorph F2

The nominal charges in LaYb2Ge3F19 are La +3, Yb +2, Ge +4 and F -1.

The state of this polymorph that was run is F2-1.

The modes are from r²SCAN+rVV10 with a Hubbard U of 3.33 eV on Yb, in our DFT code. The log of the vibrations tells of the spins and the U.

Changing an isotope changes the masses and leaves the force constants alone, so the shifts show which atoms each line belongs to. The dynamical matrix was built again from the force constants that were calculated for the vibrations at Γ, with each of the elements below in turn given another mass, and modes were paired by the overlap of their eigenvectors. A star marks a pair whose squared overlap is under 0.7, where the new mass mixes neighbouring modes and the shift means little. The masses are physical constants.

| Element | Usual mass (amu) | Substituted mass (amu) |
| --- | --- | --- |
| Ge | 72.630 | 75.921 |

| cm⁻¹ | Symmetry | Ge's share (%), and shift with ⁷⁶Ge (cm⁻¹) |
| --- | --- | --- |
| 36.7 | A | 23, -0.19 |
| 42.8 | A | 41, -0.39 |
| 44.7 | A | 28, -0.28 |
| 52.0 | A | 14, -0.16 |
| 57.9 | A | 20, -0.27 |
| 59.1 | A | 26, -0.35 |
| 62.5 | A | 26, -0.36 |
| 65.9 | A | 22, -0.32 |
| 71.9 | A | 12, -0.19 |
| 72.3 | A | 15, -0.25 |
| 76.0 | A | 25, -0.42 |
| 77.9 | A | 8, -0.15 |
| 80.4 | A | 22, -0.39 |
| 84.5 | A | 18, -0.33 |
| 90.5 | A | 5, -0.09 |
| 95.0 | A | 21, -0.44 |
| 97.8 | A | 21, -0.47 |
| 100.6 | A | 24, -0.56 |
| 102.7 | A | 11, -0.24 |
| 105.0 | A | 7, -0.16 |
| 107.9 | A | 11, -0.27 |
| 111.2 | A | 10, -0.27 |
| 113.2 | A | 14, -0.36 |
| 117.1 | A | 19, -0.53 |
| 117.9 | A | 14, -0.40 |
| 118.3 | A | 22, -0.57 |
| 122.1 | A | 11, -0.31 |
| 124.6 | A | 20, -0.56 |
| 129.9 | A | 7, -0.21 |
| 132.9 | A | 13, -0.38 |
| 137.1 | A | 22, -0.69 |
| 138.2 | A | 16, -0.48 |
| 140.5 | A | 12, -0.39 |
| 143.4 | A | 10, -0.30 |
| 143.9 | A | 13, -0.42 |
| 145.4 | A | 14, -0.49 |
| 145.8 | A | 16, -0.46 |
| 149.8 | A | 9, -0.30 |
| 150.8 | A | 10, -0.32 |
| 154.5 | A | 10, -0.33 |
| 156.0 | A | 9, -0.32 |
| 158.9 | A | 12, -0.42 |
| 162.4 | A | 10, -0.37 |
| 164.0 | A | 9, -0.33 |
| 165.0 | A | 9, -0.32 |
| 166.7 | A | 6, -0.22 |
| 169.5 | A | 10, -0.36 |
| 171.6 | A | 11, -0.41 |
| 175.7 | A | 8, -0.32 |
| 177.9 | A | 5, -0.18 |
| 184.2 | A | 5, -0.19 |
| 186.1 | A | 8, -0.32 |
| 189.3 | A | 9, -0.40 |
| 191.3 | A | 9, -0.38 |
| 194.4 | A | 6, -0.27 |
| 200.1 | A | 12, -0.56 |
| 204.1 | A | 7, -0.34 |
| 208.4 | A | 12, -0.55 |
| 213.0 | A | 2, -0.10 |
| 214.7 | A | 5, -0.23 |
| 218.2 | A | 2, -0.11 |
| 219.3 | A | 5, -0.24 |
| 222.8 | A | 1, -0.05 |
| 224.3 | A | 5, -0.25 |
| 228.0 | A | 2, -0.09 |
| 229.6 | A | 6, -0.35 |
| 231.0 | A | 2, -0.12 |
| 232.2 | A | 6, -0.29 |
| 238.0 | A | 7, -0.34 |
| 243.3 | A | 4, -0.19 |
| 246.4 | A | 3, -0.15 |
| 247.7 | A | 1, -0.06 |
| 254.0 | A | 9, -0.53 |
| 256.3 | A | 3, -0.18 |
| 259.5 | A | 7, -0.40 |
| 262.0 | A | 4, -0.24 |
| 273.6 | A | 4, -0.23 |
| 287.3 | A | 5, -0.30 |
| 292.9 | A | 6, -0.44 |
| 293.9 | A | 9, -0.57 |
| 296.7 | A | 11, -0.74 |
| 300.3 | A | 9, -0.64 |
| 306.9 | A | 7, -0.48 |
| 310.0 | A | 5, -0.38 |
| 310.9 | A | 7, -0.48 |
| 314.9 | A | 3, -0.30 |
| 316.3 | A | 11, -0.70 |
| 318.7 | A | 8, -0.64 |
| 319.9 | A | 9, -0.63 |
| 322.4 | A | 8, -0.59 |
| 325.4 | A | 9, -0.72 |
| 328.0 | A | 9, -0.67 |
| 328.9 | A | 8, -0.61 |
| 331.9 | A | 11, -1.19 |
| 333.3 | A | 21, -1.36 |
| 336.7 | A | 30, -2.14 |
| 340.8 | A | 26, -1.84 |
| 343.9 | A | 26, -1.92 |
| 346.9 | A | 27, -1.99 |
| 348.8 | A | 19, -1.42 |
| 350.3 | A | 30, -2.33 |
| 352.5 | A | 20, -1.43 |
| 356.4 | A | 26, -2.01 |
| 360.3 | A | 23, -1.73 |
| 363.1 | A | 9, -0.88 |
| 365.9 | A | 19, -1.32 |
| 369.7 | A | 20, -1.61 |
| 374.2 | A | 22, -1.78 |
| 382.6 | A | 20, -1.70 |
| 387.2 | A | 24, -2.02 |
| 391.5 | A | 2, -0.18 |
| 395.6 | A | 3, -0.27 |
| 399.8 | A | 3, -0.21 |
| 412.0 | A | 3, -0.31 |
| 416.3 | A | 2, -0.19 |
| 418.7 | A | 3, -0.24 |
| 422.8 | A | 2, -0.21 |
| 427.3 | A | 1, -0.08 |
| 451.5 | A | 2, -0.15 |
| 459.2 | A | 2, -0.24 |
| 465.2 | A | 0, -0.05 |
| 475.5 | A | 7, -0.69 |
| 482.8 | A | 2, -0.16 |
| 488.3 | A | 1, -0.08 |
| 496.4 | A | 10, -1.10 |
| 514.5 | A | 7, -0.73 |
| 526.4 | A | 6, -0.74 |
| 528.7 | A | 7, -0.81 |
| 549.7 | A | 8, -0.99 |
| 552.2 | A | 10, -1.20 |
| 560.1 | A | 19, -2.20 |
| 561.6 | A | 17, -2.11 |
| 567.6 | A | 11, -1.29 |
| 574.0 | A | 13, -1.62 |
| 584.7 | A | 20, -2.47 |
| 594.2 | A | 22, -2.84 |
| 606.7 | A | 17, -2.23 |
| 613.0 | A | 25, -3.36 |
| 614.8 | A | 22, -2.88 |
| 630.1 | A | 21, -2.80 |
| 635.2 | A | 20, -2.80 |
| 645.1 | A | 22, -3.09 |
| 650.6 | A | 24, -3.50 |
| 652.7 | A | 3, -0.25 |
| 658.6 | A | 2, -0.20 |
| 666.5 | A | 3, -0.36 |
| 672.4 | A | 3, -0.43 |

For a small change of mass, or a mode that the element dominates, and unless the mode mixes with a near one of its own symmetry, a shift is close to ω[√(1 − s(1 − m/m′)) − 1], where m and m′ are the two masses and s is the element's share of the kinetic energy. That is exact for a diatomic molecule, and for any mode to first order in the change of mass. For the mode at 651 cm⁻¹ (A) with ⁷⁶Ge that is 650.6 × [√(1 − 0.241 × 0.0434) − 1] = -3.41 cm⁻¹, against -3.50 from the whole matrix. The shifts are harmonic, and leave out the change of volume and the disorder of a mixture of isotopes.

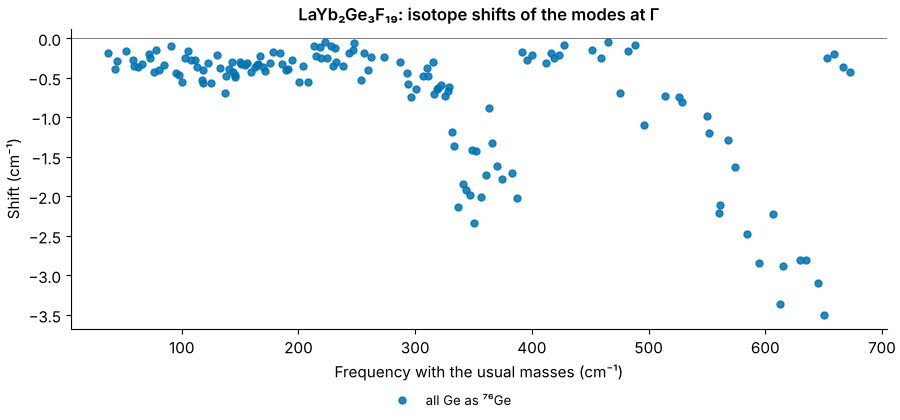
How far each real mode at Γ of polymorph F2 of LaYb2Ge3F19 moves when all atoms of one element are given another isotope's mass.
